# Work function: Na2Cu4TeCl8, polymorph S777

The slabs' levels are VASP's, in r²SCAN+rVV10.

The nominal charges in Na2Cu4TeCl8 are Na +1, Cu +2, Te -2 and Cl -1.

## Set-up

The slabs are cut from polymorph S777, as DFT relaxed it. All the spins start parallel. No other order or filling of the orbitals was tried in the slabs. U is 4.2 eV on Cu, as calculated for this crystal. The crystal's cell and atoms were relaxed without U, and are kept. The slabs are those of the surface energies, with the same indices.

As it is calculated here the crystal is a metal, so it has a work function and no band edges. That is the energy from the Fermi level to the vacuum just outside a face.

## The (011) face

The slab has 45 atoms in 3 repeats of the crystal, and as cut is 17.5 Å thick. No thicker one was run in DFT.

This is VASP's electrostatic energy of an electron, averaged over planes, on the slab's own zero. Each pair is a height above the slab's middle in Å and the energy in eV.

```
−15.66 4.744; −15.16 4.744; −14.66 4.744; −14.16 4.743; −13.66 4.743; −13.16 4.743; −12.66 4.742; −12.16 4.742; −11.66 4.740; −11.16 4.735; −10.66 4.706; −10.16 4.553; −9.66 3.739; −9.16 0.480; −8.66 −1.675; −8.16 −6.521; −7.66 −8.584; −7.16 −9.556; −6.66 −3.055; −6.16 −1.934; −5.66 −2.288; −5.16 −6.039; −4.66 −5.573; −4.16 −5.858; −3.66 −0.923; −3.16 2.238; −2.66 0.000; −2.16 −6.346; −1.66 −9.348; −1.16 −7.193; −0.66 −5.905; −0.16 −1.422; 0.34 −1.466; 0.84 −1.671; 1.34 −5.122; 1.84 −6.359; 2.34 −5.059; 2.84 1.056; 3.34 2.678; 3.84 −1.678; 4.34 −8.031; 4.84 −7.910; 5.34 −6.219; 5.84 −3.668; 6.34 −0.233; 6.84 −0.715; 7.34 −2.063; 7.84 −5.193; 8.34 −5.173; 8.84 −2.770; 9.34 2.628; 9.84 5.100; 10.34 5.566; 10.84 5.652; 11.34 5.668; 11.84 5.671; 12.34 5.671; 12.84 5.671; 13.34 5.671; 13.84 5.671; 14.34 5.671; 14.84 5.671; 15.34 5.672; 15.84 5.672
```

The vacuum level, read 1.5 Å from the cell's edge, is 4.744 eV below the slab and 5.672 above it. It changes by 0.001 eV over the next 0.7 Å inward.

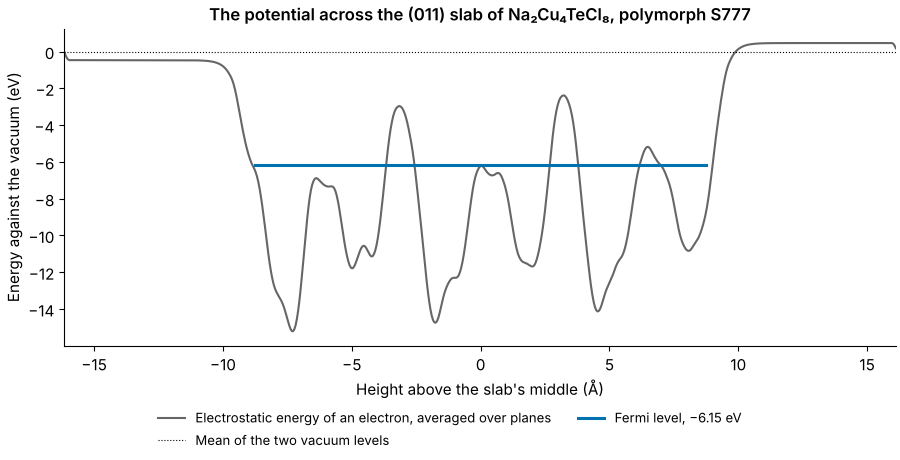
The potential across the (011) slab in r²SCAN+rVV10+U, with its Fermi level. The step at the cell's edge is the dipole correction.

At each point of the relaxation the driver returned the mean vacuum level and the Fermi level, in eV.

| Point | Vacuum | Fermi level | Difference |
| --- | --- | --- | --- |
| 1 | 5.323 | −1.076 | 6.399 |
| 2 | 5.208 | −0.944 | 6.152 |

```
 E-fermi :  -0.9436     XC(G=0):  -5.9360     alpha+bet : -5.3502
```

The slab's Fermi level is −0.944 eV, so its work function is 5.69 and 6.62 eV below and above.

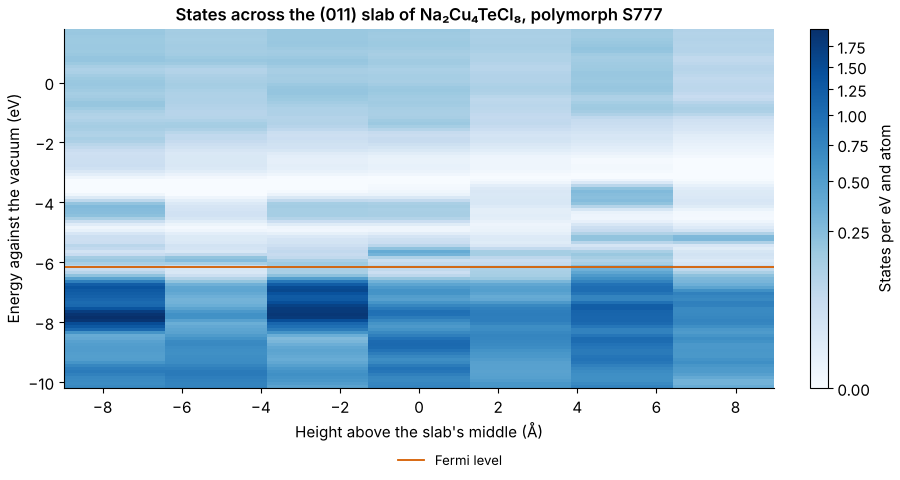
The density of states in slices across the (011) slab in r²SCAN+rVV10+U, counting only what lies within the atoms' spheres, with each atom shared between its two nearest slices. It comes from a 13×4×1 mesh with each level broadened by a Gaussian of 0.1 eV, so edges are blurred and a wide band can show false dips. The colour scale is stretched at its low end, so that faint states show.

## The (001) face

The slab has 30 atoms in 2 repeats of the crystal, and as cut is 17.7 Å thick. No thicker one was run in DFT.

This is VASP's electrostatic energy of an electron, averaged over planes, on the slab's own zero. Each pair is a height above the slab's middle in Å and the energy in eV.

```
−15.74 5.512; −15.24 5.512; −14.74 5.512; −14.24 5.512; −13.74 5.512; −13.24 5.512; −12.74 5.512; −12.24 5.510; −11.74 5.504; −11.24 5.469; −10.74 5.272; −10.24 4.225; −9.74 −0.060; −9.24 −0.454; −8.74 0.137; −8.24 −3.019; −7.74 −4.877; −7.24 −4.371; −6.74 −4.063; −6.24 −6.554; −5.74 −4.421; −5.24 −1.794; −4.74 −3.896; −4.24 −7.033; −3.74 −1.194; −3.24 −1.494; −2.74 −5.750; −2.24 −5.171; −1.74 −2.617; −1.24 −8.899; −0.74 −7.262; −0.24 1.474; 0.26 1.701; 0.76 −5.078; 1.26 −10.095; 1.76 −6.857; 2.26 −2.596; 2.76 −1.766; 3.26 −1.843; 3.76 −4.031; 4.26 −2.112; 4.76 0.122; 5.26 −2.806; 5.76 −5.324; 6.26 −0.445; 6.76 −1.694; 7.26 −5.739; 7.76 −5.626; 8.26 −3.151; 8.76 −7.064; 9.26 −4.155; 9.76 3.528; 10.26 5.167; 10.76 5.466; 11.26 5.519; 11.76 5.529; 12.26 5.531; 12.76 5.531; 13.26 5.530; 13.76 5.530; 14.26 5.530; 14.76 5.530; 15.26 5.530; 15.76 5.530
```

The vacuum level, read 1.5 Å from the cell's edge, is 5.512 eV below the slab and 5.530 above it. It changes by 0.000 eV over the next 0.7 Å inward.

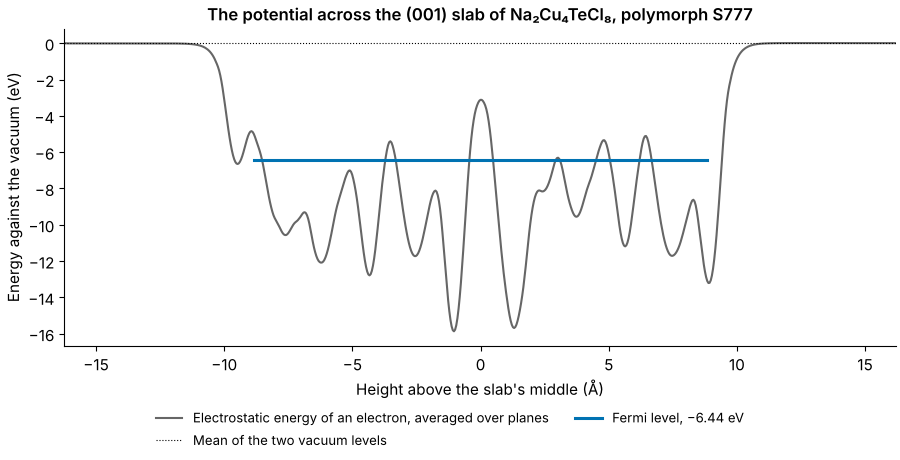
The potential across the (001) slab in r²SCAN+rVV10+U, with its Fermi level.

At each point of the relaxation the driver returned the mean vacuum level and the Fermi level, in eV.

| Point | Vacuum | Fermi level | Difference |
| --- | --- | --- | --- |
| 1 | 5.559 | −0.975 | 6.534 |
| 2 | 5.521 | −0.923 | 6.444 |

```
 E-fermi :  -0.9231     XC(G=0):  -6.0448     alpha+bet : -5.4279
```

The slab's Fermi level is −0.923 eV, so its work function is 6.43 and 6.45 eV below and above.

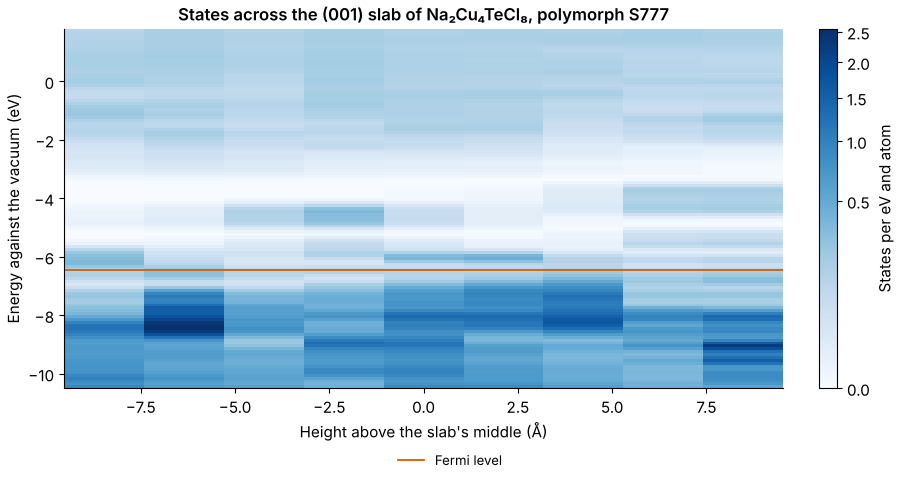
The density of states in slices across the (001) slab in r²SCAN+rVV10+U, counting only what lies within the atoms' spheres, with each atom shared between its two nearest slices. It comes from a 13×6×1 mesh with each level broadened by a Gaussian of 0.1 eV, so edges are blurred and a wide band can show false dips. The colour scale is stretched at its low end, so that faint states show.

## The (010) face

The slab has 30 atoms in 2 repeats of the crystal, and as cut is 17.1 Å thick. No thicker one was run in DFT.

This is VASP's electrostatic energy of an electron, averaged over planes, on the slab's own zero. Each pair is a height above the slab's middle in Å and the energy in eV.

```
−15.47 3.893; −14.97 3.893; −14.47 3.893; −13.97 3.893; −13.47 3.893; −12.97 3.893; −12.47 3.892; −11.97 3.892; −11.47 3.891; −10.97 3.890; −10.47 3.883; −9.97 3.851; −9.47 3.698; −8.97 2.956; −8.47 −0.509; −7.97 −4.052; −7.47 −4.273; −6.97 −4.359; −6.47 −1.618; −5.97 −2.691; −5.47 −1.314; −4.97 −4.088; −4.47 −8.022; −3.97 −8.660; −3.47 −6.375; −2.97 −2.285; −2.47 −3.200; −1.97 −3.651; −1.47 −0.603; −0.97 −6.945; −0.47 −6.115; 0.03 −0.443; 0.53 1.370; 1.03 −0.643; 1.53 −3.575; 2.03 −3.621; 2.53 −3.060; 3.03 −3.873; 3.53 −2.099; 4.03 −4.824; 4.53 −7.994; 5.03 −7.960; 5.53 −5.153; 6.03 −2.549; 6.53 −4.256; 7.03 −4.076; 7.53 −2.846; 8.03 −7.689; 8.53 −1.646; 9.03 4.218; 9.53 5.312; 10.03 5.506; 10.53 5.541; 11.03 5.548; 11.53 5.549; 12.03 5.550; 12.53 5.551; 13.03 5.551; 13.53 5.551; 14.03 5.552; 14.53 5.552; 15.03 5.552; 15.53 5.552
```

The vacuum level, read 1.5 Å from the cell's edge, is 3.893 eV below the slab and 5.552 above it. It changes by 0.000 eV over the next 0.7 Å inward.

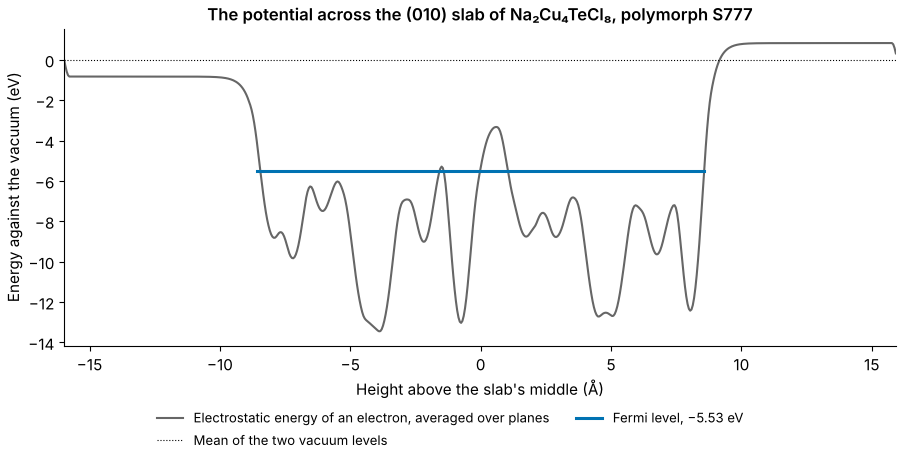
The potential across the (010) slab in r²SCAN+rVV10+U, with its Fermi level. The step at the cell's edge is the dipole correction.

```
 E-fermi :  -0.8063     XC(G=0):  -5.6254     alpha+bet : -5.0975
```

The slab's Fermi level is −0.806 eV, so its work function is 4.70 and 6.36 eV below and above.

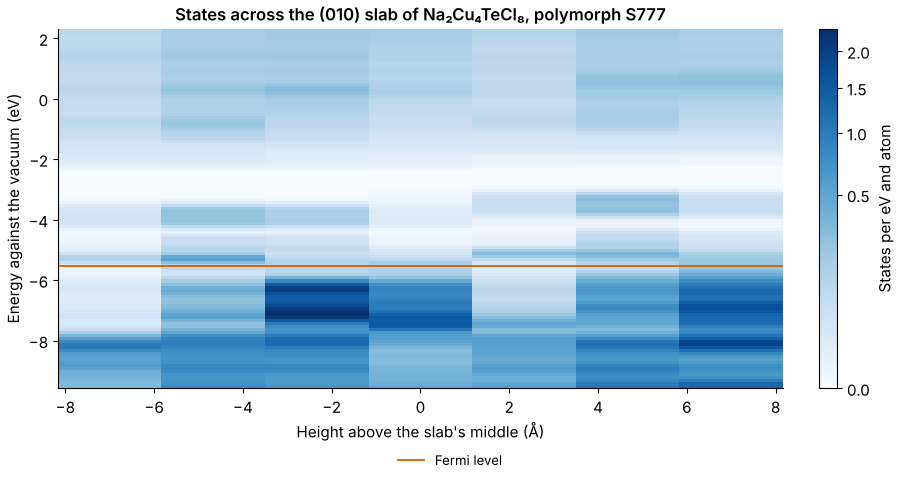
The density of states in slices across the (010) slab in r²SCAN+rVV10+U, counting only what lies within the atoms' spheres, with each atom shared between its two nearest slices. It comes from a 13×5×1 mesh with each level broadened by a Gaussian of 0.1 eV, so edges are blurred and a wide band can show false dips. The colour scale is stretched at its low end, so that faint states show.

## Result and limits

In r²SCAN+rVV10+U the work function is 5.69 and 6.62 eV on the two sides of (011), 6.44 and 6.45 eV on the two sides of (001) and 4.70 and 6.36 eV on the two sides of (010). The faces are clean and in vacuum. Water, adsorbates or another termination add dipoles, which would move these levels. Spin–orbit coupling is left out. The error of U isn't in the bar. (010) is at PET-OMat's geometry, and has no error bar.
